# Work function: Rb2Sr2AsN, polymorph F1

The slabs' levels are VASP's, in r²SCAN+rVV10.

The nominal charges in Rb2Sr2AsN are Rb +1, Sr +2, As -3 and N -3.

## Set-up

The slabs are cut from polymorph F1, in its state F1-1, as DFT relaxed it. The slabs are those of the surface energies, with the same indices.

As it is calculated here, without spin or U, the crystal is a metal, so it has a work function and no band edges. That is the energy from the Fermi level to the vacuum just outside a face.

## The (001) face

The slab has 48 atoms in 1 repeat of the crystal, and as cut is 13.2 Å thick. No thicker one was run in DFT.

This is VASP's electrostatic energy of an electron, averaged over planes, on the slab's own zero. Each pair is a height above the slab's middle in Å and the energy in eV.

```
−14.06 2.761; −13.56 2.760; −13.06 2.758; −12.56 2.755; −12.06 2.751; −11.56 2.743; −11.06 2.732; −10.56 2.710; −10.06 2.670; −9.56 2.593; −9.06 2.447; −8.56 2.181; −8.06 1.693; −7.56 0.631; −7.06 −1.728; −6.56 −3.183; −6.06 −1.848; −5.56 0.050; −5.06 −0.050; −4.56 −1.482; −4.06 −2.196; −3.56 −1.765; −3.06 −0.925; −2.56 −2.303; −2.06 −4.875; −1.56 −7.989; −1.06 −7.130; −0.56 −0.968; −0.06 1.350; 0.44 0.026; 0.94 −5.816; 1.44 −8.354; 1.94 −5.779; 2.44 −2.671; 2.94 −1.207; 3.44 −1.330; 3.94 −2.343; 4.44 −1.734; 4.94 −0.360; 5.44 0.231; 5.94 −1.319; 6.44 −3.094; 6.94 −2.279; 7.44 0.174; 7.94 1.521; 8.44 2.092; 8.94 2.398; 9.44 2.567; 9.94 2.656; 10.44 2.703; 10.94 2.728; 11.44 2.741; 11.94 2.749; 12.44 2.754; 12.94 2.757; 13.44 2.759; 13.94 2.761
```

The vacuum level, read 1.5 Å from the cell's edge, is 2.758 eV. It changes by 0.005 eV over the next 0.7 Å inward.

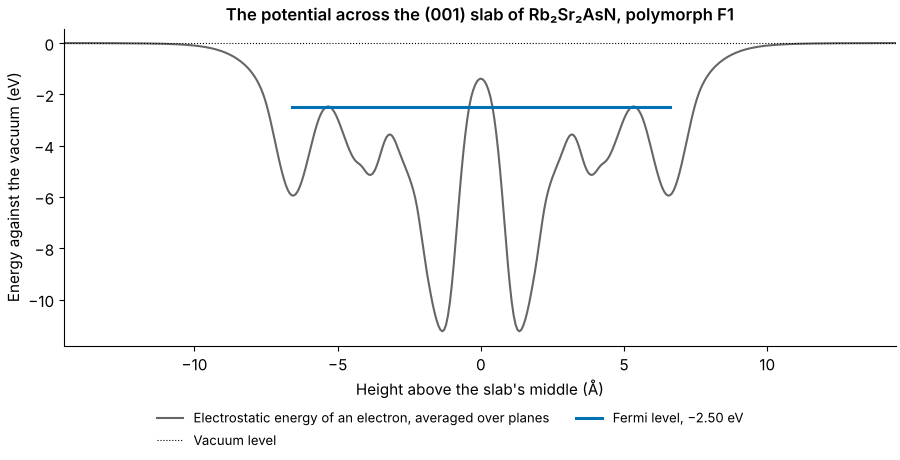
The potential across the (001) slab in r²SCAN+rVV10, with its Fermi level.

At each point of the relaxation the driver returned the mean vacuum level and the Fermi level, in eV.

| Point | Vacuum | Fermi level | Difference |
| --- | --- | --- | --- |
| 1 | 2.756 | 0.265 | 2.491 |
| 2 | 2.758 | 0.258 | 2.500 |

```
 E-fermi :   0.2582     XC(G=0):  -4.9346     alpha+bet : -6.2546
```

The slab's Fermi level is 0.258 eV, so its work function is 2.50 eV.

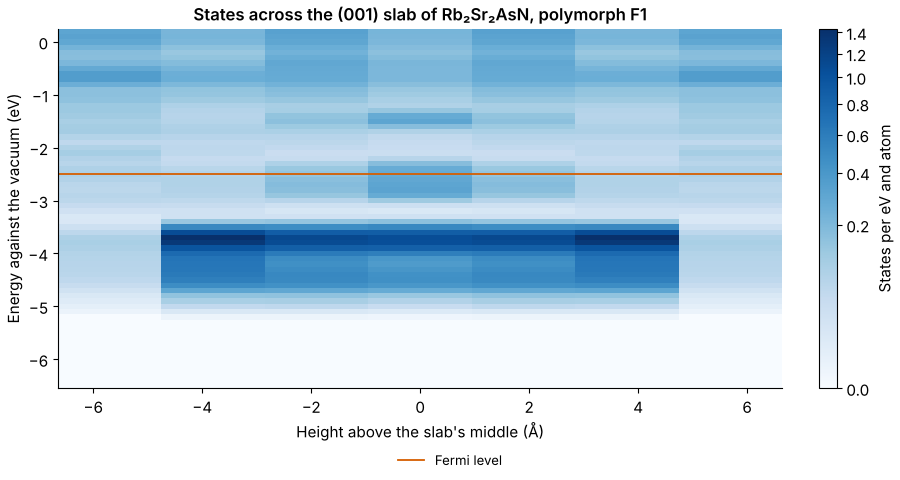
The density of states in slices across the (001) slab in r²SCAN+rVV10, counting only what lies within the atoms' spheres, with each atom shared between its two nearest slices. It comes from a 5×2×1 mesh with each level broadened by a Gaussian of 0.1 eV, so edges are blurred and a wide band can show false dips. The colour scale is stretched at its low end, so that faint states show.

## The (0 1 −1) face

The slab has 48 atoms in 1 repeat of the crystal, and as cut is 13.3 Å thick. No thicker one was run in DFT.

This is VASP's electrostatic energy of an electron, averaged over planes, on the slab's own zero. Each pair is a height above the slab's middle in Å and the energy in eV.

```
−14.11 1.722; −13.61 1.722; −13.11 1.722; −12.61 1.722; −12.11 1.722; −11.61 1.722; −11.11 1.721; −10.61 1.719; −10.11 1.716; −9.61 1.707; −9.11 1.690; −8.61 1.654; −8.11 1.575; −7.61 1.339; −7.11 0.954; −6.61 0.859; −6.11 0.980; −5.61 0.589; −5.11 −0.556; −4.61 −1.913; −4.11 −2.807; −3.61 −2.863; −3.11 −2.553; −2.61 −2.659; −2.11 −2.636; −1.61 −3.191; −1.11 −3.298; −0.61 −3.062; −0.11 −2.983; 0.39 −3.107; 0.89 −3.081; 1.39 −3.406; 1.89 −2.786; 2.39 −2.598; 2.89 −2.657; 3.39 −2.551; 3.89 −3.049; 4.39 −2.327; 4.89 −1.256; 5.39 0.177; 5.89 0.903; 6.39 0.925; 6.89 0.857; 7.39 1.154; 7.89 1.501; 8.39 1.627; 8.89 1.677; 9.39 1.701; 9.89 1.713; 10.39 1.718; 10.89 1.721; 11.39 1.722; 11.89 1.722; 12.39 1.722; 12.89 1.722; 13.39 1.722; 13.89 1.722
```

The vacuum level, read 1.5 Å from the cell's edge, is 1.722 eV. It changes by 0.000 eV over the next 0.7 Å inward.

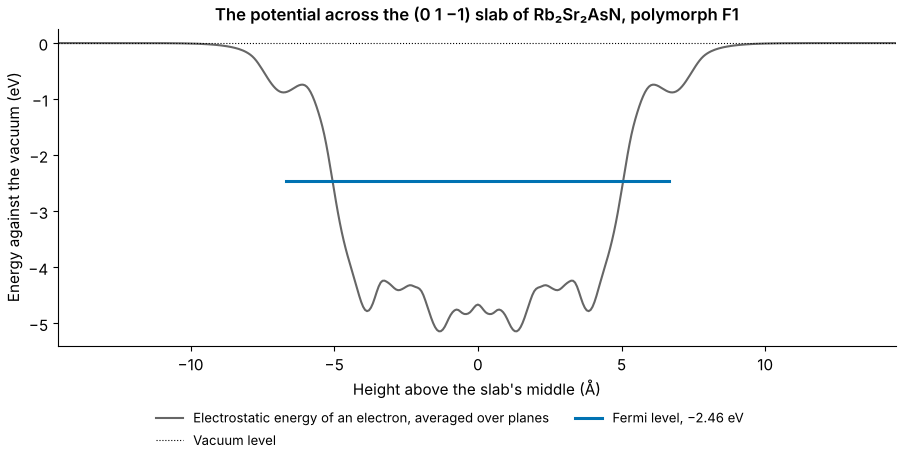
The potential across the (0 1 −1) slab in r²SCAN+rVV10, with its Fermi level.

At each point of the relaxation the driver returned the mean vacuum level and the Fermi level, in eV.

| Point | Vacuum | Fermi level | Difference |
| --- | --- | --- | --- |
| 1 | 1.710 | −0.730 | 2.440 |
| 2 | 1.722 | −0.737 | 2.459 |

```
 E-fermi :  -0.7370     XC(G=0):  -3.3675     alpha+bet : -4.0274
```

The slab's Fermi level is −0.737 eV, so its work function is 2.46 eV.

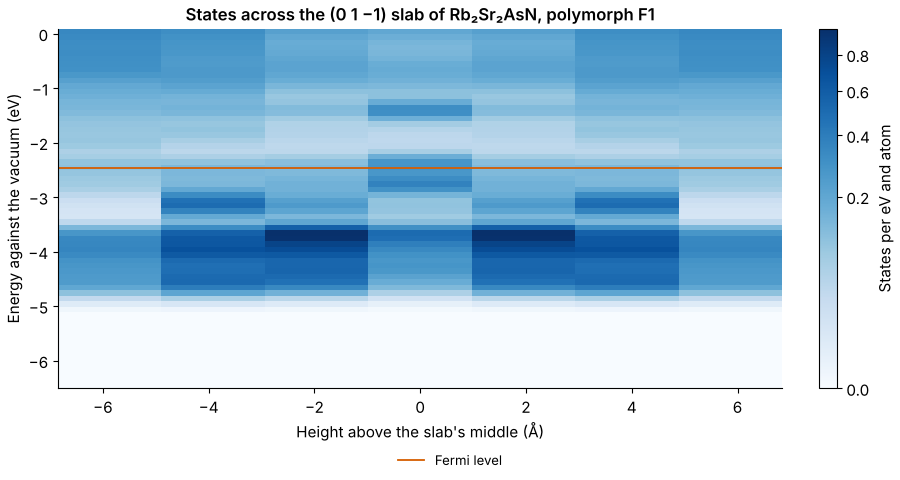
The density of states in slices across the (0 1 −1) slab in r²SCAN+rVV10, counting only what lies within the atoms' spheres, with each atom shared between its two nearest slices. It comes from a 5×2×1 mesh with each level broadened by a Gaussian of 0.1 eV, so edges are blurred and a wide band can show false dips. The colour scale is stretched at its low end, so that faint states show.

## The (010) face

The slab has 48 atoms in 1 repeat of the crystal, and as cut is 16.6 Å thick. No thicker one was run in DFT.

This is VASP's electrostatic energy of an electron, averaged over planes, on the slab's own zero. Each pair is a height above the slab's middle in Å and the energy in eV.

```
−15.77 2.142; −15.27 2.142; −14.77 2.142; −14.27 2.142; −13.77 2.142; −13.27 2.143; −12.77 2.142; −12.27 2.141; −11.77 2.137; −11.27 2.129; −10.77 2.109; −10.27 2.064; −9.77 1.955; −9.27 1.622; −8.77 0.678; −8.27 −0.371; −7.77 −0.298; −7.27 0.217; −6.77 −0.271; −6.27 −0.730; −5.77 −0.696; −5.27 −1.409; −4.77 −3.817; −4.27 −3.832; −3.77 −3.318; −3.27 −3.043; −2.77 −2.393; −2.27 −0.891; −1.77 −0.840; −1.27 −2.472; −0.77 −2.864; −0.27 −3.646; 0.23 −3.739; 0.73 −2.864; 1.23 −2.598; 1.73 −0.909; 2.23 −0.819; 2.73 −2.261; 3.23 −3.047; 3.73 −3.260; 4.23 −3.775; 4.73 −3.942; 5.23 −1.571; 5.73 −0.697; 6.23 −0.750; 6.73 −0.311; 7.23 0.203; 7.73 −0.232; 8.23 −0.427; 8.73 0.583; 9.23 1.571; 9.73 1.940; 10.23 2.058; 10.73 2.106; 11.23 2.128; 11.73 2.137; 12.23 2.141; 12.73 2.142; 13.23 2.143; 13.73 2.142; 14.23 2.142; 14.73 2.142; 15.23 2.142; 15.73 2.142
```

The vacuum level, read 1.5 Å from the cell's edge, is 2.142 eV. It changes by 0.000 eV over the next 0.7 Å inward.

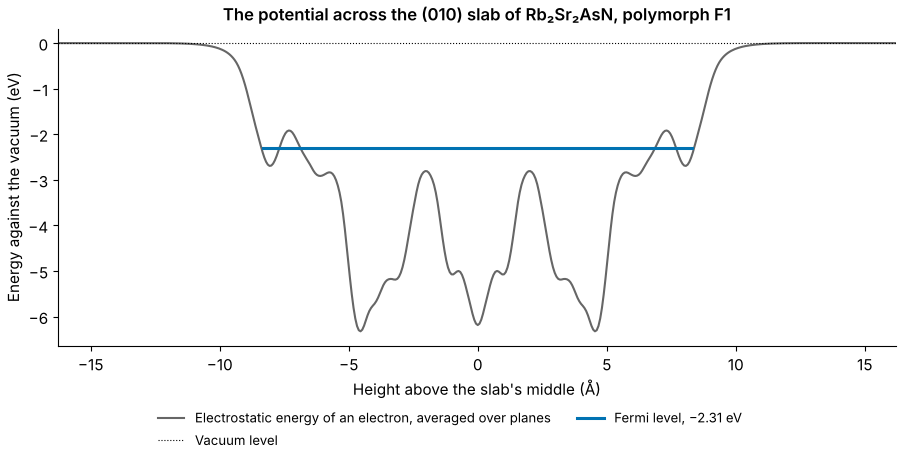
The potential across the (010) slab in r²SCAN+rVV10, with its Fermi level.

At each point of the relaxation the driver returned the mean vacuum level and the Fermi level, in eV.

| Point | Vacuum | Fermi level | Difference |
| --- | --- | --- | --- |
| 1 | 2.136 | −0.179 | 2.315 |
| 2 | 2.142 | −0.163 | 2.305 |

```
 E-fermi :  -0.1632     XC(G=0):  -4.1527     alpha+bet : -5.1631
```

The slab's Fermi level is −0.163 eV, so its work function is 2.30 eV.

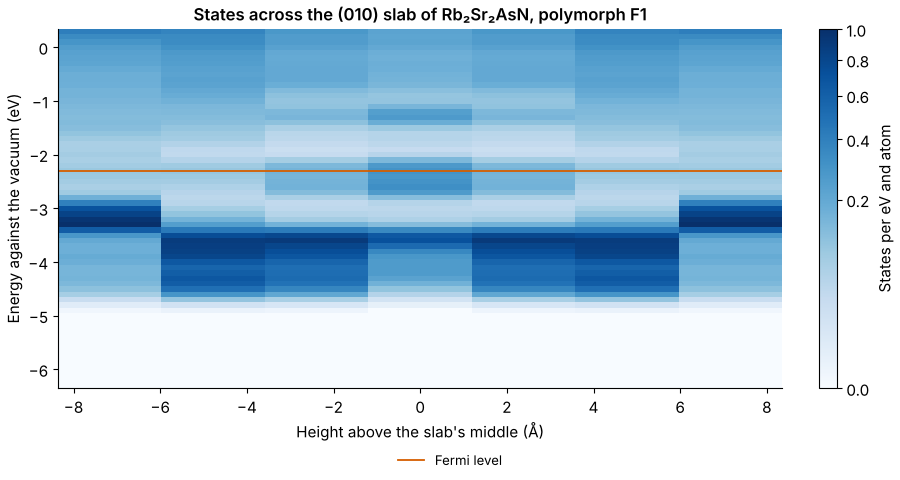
The density of states in slices across the (010) slab in r²SCAN+rVV10, counting only what lies within the atoms' spheres, with each atom shared between its two nearest slices. It comes from a 5×2×1 mesh with each level broadened by a Gaussian of 0.1 eV, so edges are blurred and a wide band can show false dips. The colour scale is stretched at its low end, so that faint states show.

To test the mesh, the starting geometry of (001) is run on 5×2×1 and on 6×3×1. The Fermi level and the planar averages, on each in turn:

```
 E-fermi :   0.2652     XC(G=0):  -4.8327     alpha+bet : -6.2546

−13.06 2.756; −11.56 2.753; −10.06 2.699; −8.56 2.264; −7.06 −1.296; −5.56 −0.286; −4.06 −2.124; −2.56 −2.412; −1.06 −7.113; 0.44 0.039; 1.94 −5.796; 3.44 −1.366; 4.94 −0.532; 6.44 −3.217; 7.94 1.670; 9.44 2.610; 10.94 2.744; 12.44 2.756

 E-fermi :   0.2696     XC(G=0):  -4.8364     alpha+bet : -6.2546

−13.06 2.755; −11.56 2.750; −10.06 2.697; −8.56 2.262; −7.06 −1.299; −5.56 −0.286; −4.06 −2.121; −2.56 −2.408; −1.06 −7.108; 0.44 0.044; 1.94 −5.792; 3.44 −1.364; 4.94 −0.530; 6.44 −3.219; 7.94 1.668; 9.44 2.608; 10.94 2.741; 12.44 2.754
```

The work function is 2.756 − (0.265) = 2.491 eV on the first, and 2.755 − (0.270) = 2.485 on the second.

## Result and limits

In r²SCAN+rVV10 the work function is 2.50 eV on (001), 2.46 eV on (0 1 −1) and 2.30 eV on (010). On (001) a finer mesh changes it by 0.01 eV. Where a face was relaxed in DFT, its error bar adds that to its last step's change in quadrature, and leaves out the slab's thickness and the functional. The faces are clean and in vacuum. Water, adsorbates or another termination add dipoles, which would move these levels. Spin–orbit coupling is left out.

The electronic cycles of (001) met their limit on the energy while the density's residual was still 0.046, so its levels against the vacuum are less sure than an error bar would say. The electronic cycles of (010) met their limit on the energy while the density's residual was still 0.025, so its levels against the vacuum are less sure than an error bar would say.

Further known sources of error: the electrons' incomplete convergence.
